# The electronic properties of each polymorph of K5Mn5Se3Br9

The nominal charges in K5Mn5Se3Br9 are K +1, Mn +2, Se -2 and Br -1. A search with a learned interatomic potential found its low states, of which a few were chosen to stand for the rest. The states were relaxed in DFT (VASP 6.6.1, r²SCAN+rVV10, PAW, a cutoff of 600 eV, no spin-orbit coupling and no U), keeping their symmetry. They were picked by the potential's energies, as the lowest states of the close polymorphs and of some unlike ones, with samples of the orderings, so some low states are left out. The relaxations used a coarser k-mesh than the final energies and bands. Spins started parallel, so other magnetic orders weren't tried here. A structure is given by its space group, its conventional cell in Å and degrees, and one atom of each site, with its Wyckoff position and fractional coordinates. Wave vectors and meshes refer to the primitive cell that was calculated, which isn't always the one printed. An atom's neighbours are those within 1.2 times the distance of its nearest, with each distance scaled by the two atoms' covalent radii, and any within the sum of those radii.

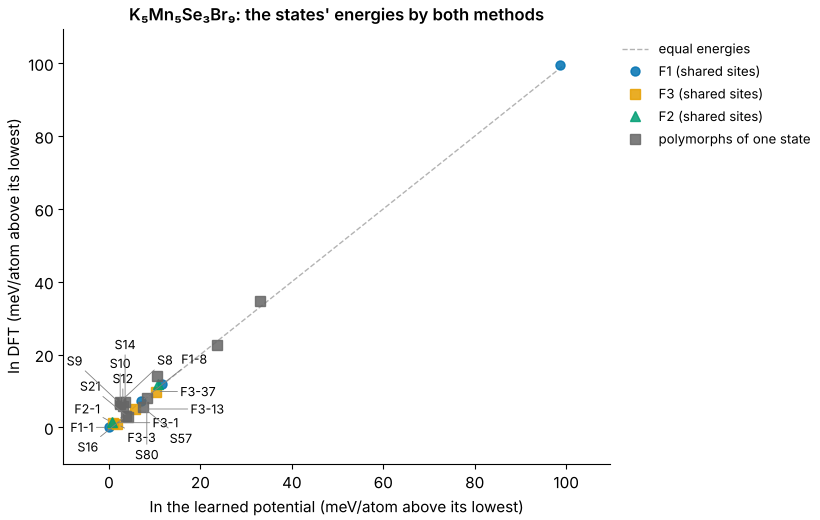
The static energies of the 22 states relaxed in r²SCAN+rVV10 against the learned potential's, by polymorph. Both put F1-1 lowest. After a common shift the two differ by 1.9 meV/atom, as a root mean square.

## Each polymorph's properties

Each polymorph has its own properties, averaged over its own orderings and no others. An ordering's share is the potential's, for all the orderings that it stands for, times the Boltzmann factor of what DFT changes in the energy of its cell. Where one ordering's DFT energy is rough, its polymorph keeps the potential's shares, and DFT moves no weight. An error of 1 meV per atom in a large cell is several kT, so DFT's shares can fall on one ordering by chance, and the average under the potential's own shares follows in brackets. The spread is that over the orderings. The polymorphs' properties are for static structures, with no thermal expansion and no shift of the gap by vibrations.

Polymorph S12, which is taken as one ordered structure:
volume: 28.11 Å³/atom
r²SCAN+rVV10 gap: 0.597 eV
r²SCAN+rVV10 direct gap: 1.795 eV
net moment: 1.136 μB/atom
mean inverse hole mass: 1.14 per electron mass
mean inverse electron mass: 1.07 per electron mass

Polymorph S10, which is taken as one ordered structure:
volume: 29.86 Å³/atom
r²SCAN+rVV10 gap: 1.562 eV
r²SCAN+rVV10 direct gap: 1.933 eV
net moment: 1.136 μB/atom
mean inverse hole mass: 1.10 per electron mass
mean inverse electron mass: 0.49 per electron mass

Polymorph S9, which is taken as one ordered structure:
volume: 29.79 Å³/atom
r²SCAN+rVV10 gap: 1.509 eV
r²SCAN+rVV10 direct gap: 1.823 eV
net moment: 1.136 μB/atom
mean inverse hole mass: 1.09 per electron mass
mean inverse electron mass: 0.47 per electron mass

Polymorph S8, which is taken as one ordered structure:
volume: 29.73 Å³/atom
r²SCAN+rVV10 gap: 1.594 eV
r²SCAN+rVV10 direct gap: 1.857 eV
net moment: 1.136 μB/atom
mean inverse hole mass: 1.14 per electron mass
mean inverse electron mass: 0.50 per electron mass

Polymorph S14, which is taken as one ordered structure:
volume: 29.27 Å³/atom
r²SCAN+rVV10 gap: 1.355 eV
r²SCAN+rVV10 direct gap: 1.752 eV
net moment: 1.136 μB/atom
mean inverse hole mass: 0.92 per electron mass
mean inverse electron mass: 0.55 per electron mass

Polymorph S80, which is taken as one ordered structure:
volume: 30.09 Å³/atom
r²SCAN+rVV10 gap: 1.345 eV
r²SCAN+rVV10 direct gap: 1.721 eV
net moment: 1.136 μB/atom
mean inverse hole mass: 1.13 per electron mass
mean inverse electron mass: 0.17 per electron mass

Polymorph S135, which is taken as one ordered structure:
volume: 30.84 Å³/atom
r²SCAN+rVV10 gap: 1.622 eV
r²SCAN+rVV10 direct gap: 2.031 eV
net moment: 1.136 μB/atom
mean inverse hole mass: 1.05 per electron mass
mean inverse electron mass: 0.19 per electron mass

Polymorph S804, which is taken as one ordered structure:
volume: 30.28 Å³/atom
r²SCAN+rVV10 gap: 1.634 eV
r²SCAN+rVV10 direct gap: 2.085 eV
net moment: 1.136 μB/atom
mean inverse hole mass: 0.15 per electron mass
mean inverse electron mass: 0.25 per electron mass

Polymorph S1408, which is taken as one ordered structure:
volume: 31.09 Å³/atom
r²SCAN+rVV10 gap: 1.961 eV
r²SCAN+rVV10 direct gap: 2.589 eV
net moment: 1.136 μB/atom
mean inverse hole mass: 0.38 per electron mass
mean inverse electron mass: 0.12 per electron mass

